# The electronic structure of TaTi4NbVPS16Cl4, state by state (part 2 of 3)

The nominal charges in TaTi4NbVPS16Cl4 are Ta +5, Ti +4, Nb +5, V +5, P +5, S -2 and Cl -1. A search with a learned interatomic potential found its low states, of which a few were chosen to stand for the rest. The states were relaxed in DFT (VASP 6.6.1, r²SCAN+rVV10, PAW, a cutoff of 600 eV, no spin-orbit coupling and no U), keeping their symmetry. They were picked by the potential's energies, as the lowest states of the close polymorphs and of some unlike ones, with samples of the orderings, so some low states are left out. The relaxations used a coarser k-mesh than the final energies and bands. Spins started parallel, so other magnetic orders weren't tried here. A structure is given by its space group, its conventional cell in Å and degrees, and one atom of each site, with its Wyckoff position and fractional coordinates. Wave vectors and meshes refer to the primitive cell that was calculated, which isn't always the one printed. An atom's neighbours are those within 1.2 times the distance of its nearest, with each distance scaled by the two atoms' covalent radii, and any within the sum of those radii.

F2-1, one ordering of polymorph F2, has 56 atoms in the cell that was calculated.
Its relaxation, from the learned potential's structure, with the volume in Å³/atom, the pressure in GPa, the largest force in eV/Å and the energy in meV/atom above the last step's:
19.641 +0.93 2.237 +24.26
20.024 +0.39 2.205 +21.30
19.883 +0.44 1.817 +9.58
19.963 +0.24 1.058 +4.04
19.989 +0.15 0.186 +1.02
19.989 +0.06 0.269 +0.60
20.372 -0.41 0.270 +1.41
19.916 +0.12 0.062 +0.05
19.926 +0.13 0.030 0.00
Relaxed:
P1; a 9.568, b 10.824, c 12.211, α 108.2, β 97.6, γ 106.7
Ta 0.725 0.014 0.637
Ta 0.228 0.508 0.135
Ti 0.979 0.259 0.884
Ti 0.595 0.028 0.915
Ti 0.643 0.377 0.745
Ti 0.375 0.806 0.693
Ti 0.480 0.761 0.386
Ti 0.393 0.127 0.495
Ti 0.094 0.526 0.416
Ti 0.872 0.305 0.195
Nb 0.906 0.637 0.005
Nb 0.134 0.865 0.233
V 0.773 0.343 0.448
V 0.278 0.842 0.944
P 0.969 0.598 0.724
P 0.467 0.095 0.222
S 0.974 0.029 0.753
S 0.403 0.358 0.624
S 0.702 0.188 0.815
S 0.674 0.204 0.567
S 0.993 0.172 0.674
S 0.383 0.216 0.705
S 0.635 0.859 0.758
S 0.999 0.780 0.873
S 0.725 0.781 0.503
S 0.655 0.609 0.875
S 0.447 0.933 0.560
S 0.916 0.454 0.818
S 0.741 0.922 0.424
S 0.632 0.470 0.957
S 0.346 0.996 0.834
S 0.746 0.529 0.621
S 0.475 0.528 0.255
S 0.886 0.860 0.133
S 0.200 0.683 0.312
S 0.185 0.699 0.062
S 0.493 0.670 0.175
S 0.870 0.718 0.211
S 0.134 0.358 0.259
S 0.493 0.275 0.368
S 0.223 0.275 0.003
S 0.153 0.106 0.373
S 0.951 0.434 0.063
S 0.418 0.956 0.320
S 0.243 0.416 0.922
S 0.129 0.966 0.454
S 0.845 0.495 0.336
S 0.241 0.022 0.116
Cl 0.877 0.107 0.014
Cl 0.800 0.148 0.292
Cl 0.614 0.242 0.078
Cl 0.041 0.387 0.531
Cl 0.377 0.606 0.513
Cl 0.305 0.647 0.789
Cl 0.114 0.741 0.576
Cl 0.544 0.888 0.029
Ta has 8 S at 2.48–2.61 Å; Ti has 6 or 8 S/Cl at 2.34–2.70 Å; Nb has 8 S at 2.50–2.63 Å; V has 6 S/Cl at 2.45–2.52 Å; P has 3 S at 2.11–2.19 Å; S–S contacts of 2.02–2.04 Å; Ti–Ti contacts of 3.01 Å; Nb–Nb contacts of 3.10 Å.
By those neighbours, no two Ta share an anion; the Ti polyhedra share corners, edges and faces with one another and form chains; the Nb polyhedra share faces with one another and form isolated groups; no two V share an anion; no two P share an anion. All the bonds between cations and anions together form sheets.

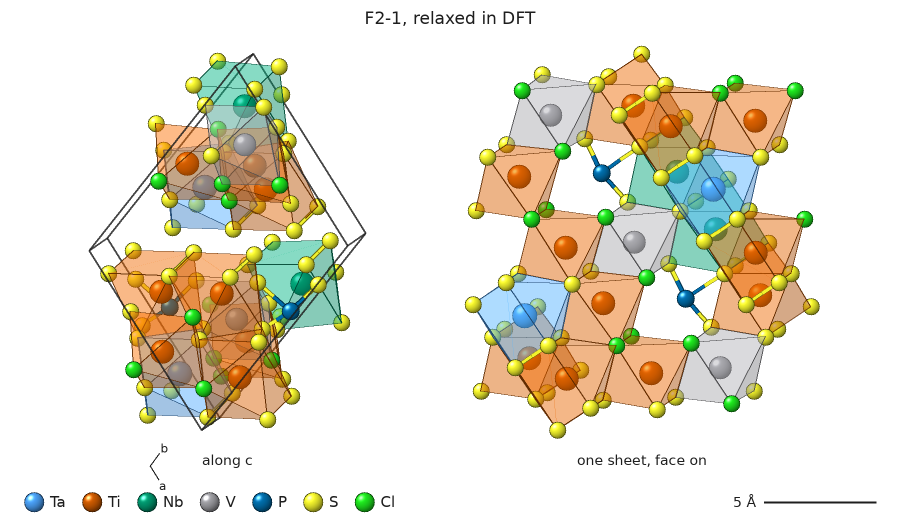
F2-1, relaxed in DFT, seen along c (left) and as one sheet, face on (right), with its conventional cell outlined. Polyhedra are drawn round Ta, Ti, Nb and V.

F2-282, an ordering of polymorph F2, has 56 atoms in the cell that was calculated.
Relaxed:
P1; a 9.576, b 10.835, c 12.213, α 108.2, β 97.6, γ 106.7
Ta 0.727 0.013 0.641
Ta 0.163 0.885 0.245
Ti 0.977 0.260 0.887
Ti 0.896 0.630 0.999
Ti 0.591 0.027 0.915
Ti 0.626 0.369 0.746
Ti 0.370 0.803 0.694
Ti 0.478 0.759 0.379
Ti 0.103 0.525 0.415
Ti 0.883 0.310 0.193
Nb 0.392 0.121 0.490
Nb 0.226 0.511 0.134
V 0.266 0.842 0.944
V 0.521 0.098 0.204
P 0.730 0.352 0.472
P 0.963 0.588 0.721
S 0.975 0.029 0.753
S 0.389 0.353 0.629
S 0.695 0.184 0.815
S 0.671 0.207 0.576
S 0.990 0.172 0.675
S 0.368 0.209 0.705
S 0.633 0.858 0.761
S 0.989 0.771 0.862
S 0.722 0.780 0.504
S 0.651 0.608 0.880
S 0.449 0.931 0.561
S 0.907 0.453 0.820
S 0.742 0.925 0.427
S 0.630 0.467 0.960
S 0.342 0.994 0.834
S 0.726 0.525 0.624
S 0.478 0.530 0.251
S 0.910 0.861 0.125
S 0.205 0.689 0.315
S 0.173 0.700 0.061
S 0.496 0.669 0.171
S 0.891 0.723 0.209
S 0.140 0.355 0.257
S 0.504 0.284 0.376
S 0.223 0.277 0.001
S 0.150 0.111 0.371
S 0.946 0.434 0.062
S 0.436 0.951 0.314
S 0.239 0.417 0.920
S 0.123 0.970 0.451
S 0.852 0.488 0.340
S 0.255 0.025 0.116
Cl 0.873 0.106 0.012
Cl 0.793 0.140 0.277
Cl 0.605 0.240 0.085
Cl 0.064 0.391 0.526
Cl 0.382 0.609 0.513
Cl 0.301 0.648 0.792
Cl 0.115 0.741 0.577
Cl 0.535 0.894 0.040
Ta has 8 S at 2.45–2.64 Å; Ti has 6 or 8 S/Cl at 2.27–2.71 Å; Nb has 8 S at 2.51–2.66 Å; V has 6 S/Cl at 2.42–2.53 Å; P has 3 S at 2.10–2.31 Å; Ti–Ti contacts of 2.99–3.01 Å; S–S contacts of 2.03–2.04 Å.
By those neighbours, no two Ta share an anion; the Ti polyhedra share corners, edges and faces with one another and form chains; no two Nb share an anion; the V polyhedra share edges with one another and form isolated groups; the P polyhedra share corners with one another and form isolated groups. All the bonds between cations and anions together form sheets.
Volume 19.97 Å³/atom. Energy +12.9 meV/atom above DFT's lowest, where the learned potential had +13.2 above its own lowest of these.
On the final k-mesh, 4×4×3, the largest force is 0.027 eV/Å.
The gap is 0.27 eV, and the smallest direct one 0.31 eV.
The valence top lies at k = (0.500, 0.500, 0.333) in the calculated cell's axes in the up spin, and is, by the weights at the k-mesh's own edge, 33% Nb d, 29% Ti d, 14% V d, 12% S p and 10% Ta d. Its inverse masses along x, y and z are 0.68, 0.53 and 1.53 per electron mass.
The conduction bottom lies at k = (0.000, 0.500, 0.000) in the calculated cell's axes in the up spin, and is, by the weights at the k-mesh's own edge, 63% Ti d, 12% Ta d, 10% V d, 5% S p and 4% Nb d. Its inverse masses along x, y and z are 0.64, 0.71 and 0.68 per electron mass.
The net moment's size is 8.01 μB for the 56 atoms, with Ti -0.39 to 0.62, Ta -0.09 to 0.03, Nb 0.02 to 0.26 and V 2.03 to 2.19 in the atoms' spheres.
The relaxation and the bands in r²SCAN+rVV10 took 21519 s on 60 CPU cores (AMD EPYC), not counting earlier runs of it.

F2-7, an ordering of polymorph F2, has 56 atoms in the cell that was calculated.
Its relaxation, from the learned potential's structure, with the volume in Å³/atom, the pressure in GPa, the largest force in eV/Å and the energy in meV/atom above the last step's:
19.625 +0.80 0.359 +2.08
20.019 +0.20 0.365 +1.70
19.937 +0.10 0.121 +0.48
19.933 +0.10 0.091 +0.36
19.929 +0.16 0.142 +0.37
19.936 +0.11 0.056 +0.35
19.934 +0.14 0.250 +0.23
19.930 +0.14 0.246 +0.21
19.920 +0.17 0.211 +0.18
19.887 +0.23 0.845 +2.27
19.932 +0.13 0.162 +0.13
19.932 +0.13 0.151 +0.13
20.324 -0.38 0.157 +0.80
19.934 +0.11 0.052 +0.02
19.938 +0.13 0.019 0.00
The relaxation didn't finish. Its last structure:
P1; a 9.557, b 10.829, c 12.215, α 108.1, β 97.5, γ 106.7
Ta 0.727 0.014 0.638
Ta 0.394 0.125 0.495
Ti 0.977 0.256 0.883
Ti 0.594 0.029 0.916
Ti 0.644 0.379 0.747
Ti 0.371 0.806 0.695
Ti 0.483 0.760 0.387
Ti 0.095 0.527 0.414
Ti 0.230 0.509 0.135
Ti 0.875 0.307 0.194
Nb 0.906 0.635 0.006
Nb 0.136 0.865 0.236
V 0.773 0.345 0.449
V 0.275 0.843 0.946
P 0.967 0.599 0.725
P 0.464 0.097 0.219
S 0.975 0.028 0.752
S 0.399 0.358 0.627
S 0.701 0.187 0.815
S 0.676 0.205 0.567
S 0.994 0.170 0.673
S 0.383 0.216 0.707
S 0.634 0.861 0.758
S 0.996 0.780 0.874
S 0.728 0.781 0.504
S 0.654 0.609 0.878
S 0.449 0.934 0.561
S 0.916 0.454 0.818
S 0.743 0.923 0.424
S 0.631 0.468 0.958
S 0.344 0.996 0.835
S 0.744 0.529 0.622
S 0.471 0.527 0.255
S 0.887 0.858 0.134
S 0.202 0.682 0.311
S 0.184 0.700 0.063
S 0.493 0.669 0.176
S 0.871 0.717 0.212
S 0.132 0.355 0.261
S 0.490 0.274 0.371
S 0.221 0.278 0.006
S 0.148 0.105 0.375
S 0.954 0.435 0.064
S 0.421 0.955 0.317
S 0.241 0.417 0.923
S 0.129 0.964 0.457
S 0.845 0.496 0.335
S 0.239 0.023 0.117
Cl 0.875 0.105 0.014
Cl 0.797 0.149 0.291
Cl 0.613 0.243 0.077
Cl 0.041 0.390 0.532
Cl 0.378 0.608 0.515
Cl 0.304 0.648 0.791
Cl 0.114 0.743 0.578
Cl 0.542 0.889 0.030
Ta has 8 S at 2.47–2.62 Å; Ti has 6 or 8 S/Cl at 2.33–2.71 Å; Nb has 8 S at 2.48–2.64 Å; V has 6 S/Cl at 2.45–2.55 Å; P has 3 S at 2.12–2.21 Å; S–S contacts of 2.03–2.05 Å; Ti–Ti contacts of 2.99–3.02 Å.
By those neighbours, the Ta polyhedra share edges with one another and form isolated groups; the Ti polyhedra share corners, edges and faces with one another and form chains; the Nb polyhedra share faces with one another and form isolated groups; no two V share an anion; no two P share an anion. All the bonds between cations and anions together form sheets.

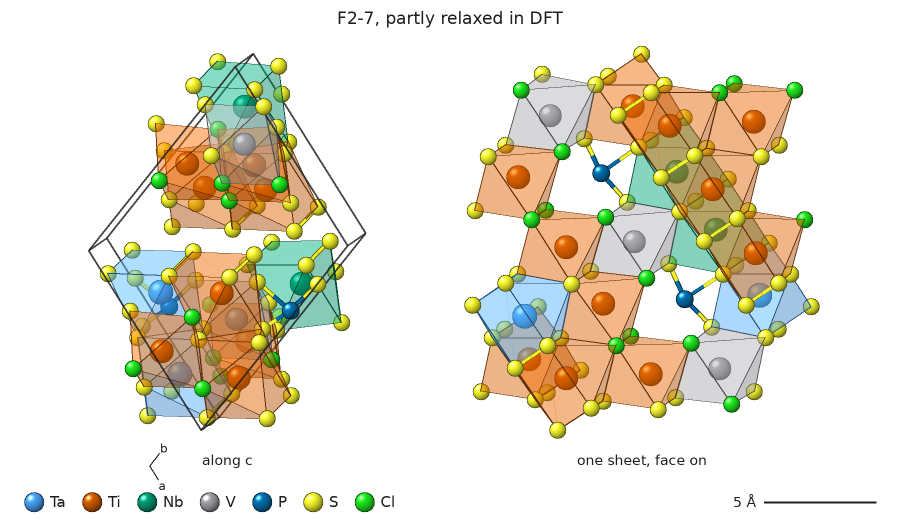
F2-7, partly relaxed in DFT, seen along c (left) and as one sheet, face on (right), with its conventional cell outlined. Polyhedra are drawn round Ta, Ti, Nb and V.

F2-92, an ordering of polymorph F2, has 56 atoms in the cell that was calculated.
Its relaxation, from the learned potential's structure, with the volume in Å³/atom, the pressure in GPa, the largest force in eV/Å and the energy in meV/atom above the last step's:
19.619 +0.95 2.220 +20.53
20.011 +0.37 2.157 +17.74
19.931 +0.34 1.675 +8.36
19.847 +0.37 1.091 +3.70
19.953 +0.07 0.185 +0.24
19.904 +0.14 0.077 +0.04
19.917 +0.12 0.039 0.00
The relaxation didn't finish. Its last structure:
P1; a 9.551, b 10.835, c 12.215, α 108.3, β 97.4, γ 106.7
Ta 0.726 0.012 0.636
Ta 0.390 0.119 0.487
Ti 0.984 0.266 0.893
Ti 0.900 0.633 0.003
Ti 0.781 0.346 0.445
Ti 0.594 0.030 0.915
Ti 0.642 0.373 0.742
Ti 0.372 0.806 0.693
Ti 0.476 0.750 0.379
Ti 0.090 0.524 0.408
Nb 0.225 0.510 0.136
Nb 0.150 0.883 0.251
V 0.274 0.841 0.947
V 0.866 0.302 0.186
P 0.974 0.600 0.729
P 0.469 0.096 0.216
S 0.972 0.030 0.755
S 0.401 0.356 0.625
S 0.701 0.185 0.813
S 0.677 0.203 0.567
S 0.991 0.174 0.677
S 0.381 0.214 0.704
S 0.633 0.859 0.757
S 0.996 0.780 0.872
S 0.723 0.778 0.505
S 0.658 0.607 0.874
S 0.448 0.930 0.558
S 0.917 0.457 0.822
S 0.740 0.917 0.423
S 0.633 0.467 0.955
S 0.344 0.994 0.833
S 0.749 0.526 0.619
S 0.476 0.523 0.251
S 0.897 0.859 0.130
S 0.201 0.688 0.316
S 0.176 0.702 0.064
S 0.497 0.665 0.172
S 0.882 0.719 0.210
S 0.131 0.355 0.261
S 0.493 0.272 0.368
S 0.226 0.278 0.002
S 0.143 0.112 0.381
S 0.947 0.435 0.064
S 0.428 0.952 0.314
S 0.244 0.418 0.922
S 0.123 0.971 0.462
S 0.840 0.495 0.337
S 0.243 0.028 0.121
Cl 0.877 0.108 0.015
Cl 0.794 0.148 0.298
Cl 0.605 0.241 0.074
Cl 0.041 0.394 0.534
Cl 0.374 0.604 0.511
Cl 0.308 0.648 0.790
Cl 0.113 0.741 0.578
Cl 0.545 0.890 0.029
Ta has 8 S at 2.46–2.62 Å; Ti has 6 or 8 S/Cl at 2.29–2.69 Å; Nb has 8 S at 2.48–2.65 Å; V has 6 S/Cl at 2.41–2.55 Å; P has 3 S at 2.10–2.23 Å; Ti–Ti contacts of 3.03 Å; S–S contacts of 2.03–2.04 Å.
By those neighbours, the Ta polyhedra share edges with one another and form isolated groups; the Ti polyhedra share corners, edges and faces with one another and form chains; the Nb polyhedra share edges with one another and form isolated groups; no two V share an anion; no two P share an anion. All the bonds between cations and anions together form sheets.

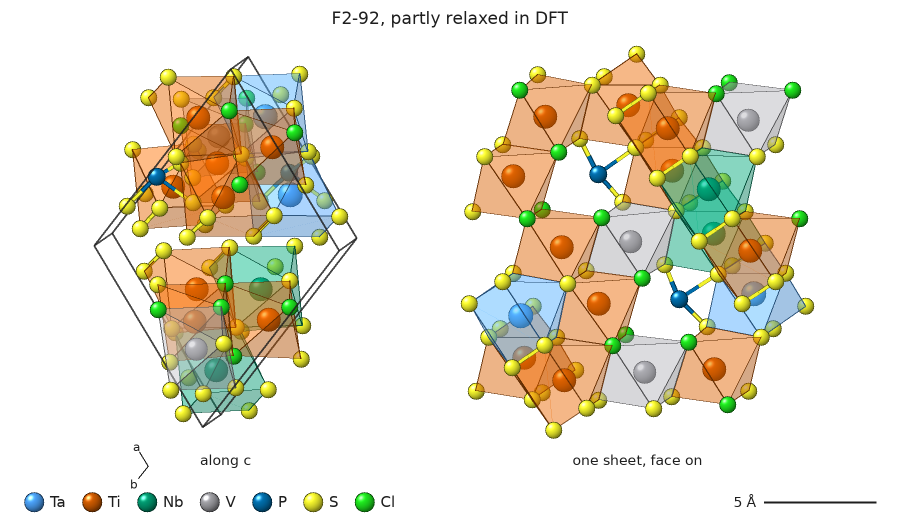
F2-92, partly relaxed in DFT, seen along c (left) and as one sheet, face on (right), with its conventional cell outlined. Polyhedra are drawn round Ta, Ti, Nb and V.

Volume 19.92 Å³/atom. Energy +6.4 meV/atom above DFT's lowest, where the learned potential had +7.2 above its own lowest of these.
On the final k-mesh, 3×3×2, the largest force is 0.173 eV/Å.
The gap is 0.12 eV, and the smallest direct one 0.16 eV.
The valence top lies at k = (-0.333, 0.333, 0.500) in the calculated cell's axes in the down spin, and is, by the weights at the k-mesh's own edge, 49% Ti d, 32% Nb d, 11% S p and 5% Ta d. Its inverse masses along x, y and z are 0.47, 0.40 and 1.25 per electron mass.
The conduction bottom lies at k = (0.000, 0.000, 0.500) in the calculated cell's axes in the up spin, and is, by the weights at the k-mesh's own edge, 84% Ti d and 4% Ta d. Its inverse masses along x, y and z are 0.72, 0.32 and 0.83 per electron mass.
The net moment's size is 8.00 μB for the 56 atoms, with Ti 0.01 to 0.67 and V 2.03 to 2.11 in the atoms' spheres.
The relaxation and the bands in r²SCAN+rVV10 took 24275 s on 16 CPU cores (AMD EPYC), not counting earlier runs of it.
The density of states per eV and atom, smeared by 0.1 eV, against the energy in eV from the valence top. An orbital's share counts only what lies in the atoms' spheres. Energies with no states are left out. Columns: total, Ti d, S p, Cl p, Ta d, V d, Nb d, up, down.
-7.4: 0.09 0.00 0.02 0.00 0.00 0.00 0.00 0.05 0.04
-7.2: 0.26 0.00 0.05 0.01 0.00 0.00 0.00 0.14 0.13
-7.0: 0.50 0.01 0.09 0.01 0.01 0.00 0.00 0.26 0.24
-6.8: 0.52 0.01 0.09 0.02 0.01 0.00 0.00 0.26 0.25
-6.6: 0.63 0.01 0.10 0.04 0.01 0.00 0.00 0.33 0.31
-6.4: 0.72 0.01 0.11 0.06 0.01 0.00 0.00 0.37 0.35
-6.2: 0.70 0.01 0.09 0.07 0.01 0.00 0.00 0.35 0.35
-6.0: 0.67 0.01 0.09 0.07 0.01 0.00 0.00 0.34 0.33
-5.8: 0.75 0.01 0.11 0.08 0.01 0.00 0.01 0.38 0.37
-5.6: 0.85 0.02 0.13 0.09 0.01 0.00 0.01 0.43 0.42
-5.4: 0.85 0.03 0.12 0.10 0.01 0.00 0.01 0.43 0.42
-5.2: 0.85 0.03 0.12 0.11 0.01 0.00 0.01 0.43 0.42
-5.0: 0.82 0.03 0.11 0.11 0.01 0.01 0.01 0.41 0.42
-4.8: 0.77 0.03 0.11 0.10 0.01 0.01 0.01 0.39 0.39
-4.6: 0.76 0.04 0.11 0.10 0.01 0.01 0.01 0.38 0.38
-4.4: 0.75 0.04 0.11 0.10 0.01 0.01 0.01 0.38 0.37
-4.2: 0.73 0.03 0.12 0.07 0.01 0.01 0.01 0.37 0.36
-4.0: 0.78 0.03 0.14 0.06 0.01 0.01 0.01 0.40 0.38
-3.8: 0.90 0.04 0.16 0.08 0.01 0.01 0.01 0.46 0.44
-3.6: 0.83 0.04 0.15 0.07 0.01 0.01 0.01 0.40 0.43
-3.4: 0.75 0.04 0.15 0.04 0.01 0.01 0.01 0.37 0.37
-3.2: 0.77 0.04 0.16 0.04 0.02 0.01 0.01 0.37 0.40
-3.0: 0.66 0.03 0.14 0.03 0.02 0.01 0.01 0.32 0.34
-2.8: 0.63 0.03 0.14 0.02 0.02 0.01 0.01 0.32 0.32
-2.6: 0.62 0.04 0.14 0.01 0.01 0.01 0.01 0.31 0.31
-2.4: 0.70 0.06 0.16 0.01 0.01 0.01 0.01 0.35 0.35
-2.2: 0.63 0.05 0.15 0.01 0.01 0.01 0.01 0.31 0.32
-2.0: 0.42 0.03 0.10 0.01 0.01 0.01 0.01 0.20 0.22
-1.8: 0.35 0.04 0.08 0.01 0.01 0.00 0.01 0.17 0.19
-1.6: 0.30 0.03 0.07 0.00 0.01 0.01 0.01 0.16 0.14
-1.4: 0.25 0.02 0.05 0.01 0.01 0.01 0.01 0.13 0.12
-1.2: 0.16 0.01 0.02 0.01 0.00 0.01 0.00 0.07 0.09
-1.0: 0.21 0.03 0.01 0.01 0.00 0.09 0.00 0.18 0.03
-0.8: 0.34 0.06 0.01 0.01 0.00 0.14 0.00 0.33 0.00
-0.6: 0.20 0.06 0.01 0.00 0.01 0.04 0.01 0.17 0.03
-0.4: 0.17 0.03 0.01 0.00 0.02 0.02 0.02 0.11 0.06
-0.2: 0.11 0.03 0.01 0.00 0.01 0.00 0.02 0.06 0.05
0.0: 0.09 0.03 0.00 0.00 0.00 0.00 0.01 0.05 0.04
0.2: 0.13 0.07 0.00 0.00 0.00 0.01 0.00 0.12 0.02
0.4: 0.41 0.22 0.01 0.01 0.01 0.02 0.01 0.27 0.14
0.6: 0.70 0.39 0.02 0.01 0.02 0.02 0.01 0.33 0.36
0.8: 0.55 0.29 0.02 0.01 0.02 0.01 0.01 0.24 0.31
1.0: 0.73 0.38 0.03 0.01 0.03 0.02 0.02 0.35 0.38
1.2: 0.71 0.35 0.04 0.01 0.03 0.02 0.02 0.33 0.39
1.4: 0.65 0.27 0.06 0.01 0.03 0.01 0.03 0.32 0.33
1.6: 0.83 0.32 0.07 0.01 0.04 0.02 0.07 0.44 0.39
1.8: 1.04 0.37 0.09 0.01 0.06 0.04 0.09 0.52 0.53
2.0: 0.97 0.33 0.08 0.01 0.06 0.05 0.07 0.49 0.48
2.2: 0.88 0.28 0.08 0.01 0.05 0.06 0.07 0.44 0.44
2.4: 0.78 0.23 0.07 0.01 0.05 0.05 0.06 0.34 0.44
2.6: 0.71 0.18 0.07 0.01 0.04 0.07 0.05 0.32 0.38
2.8: 0.71 0.15 0.07 0.01 0.04 0.09 0.04 0.33 0.39

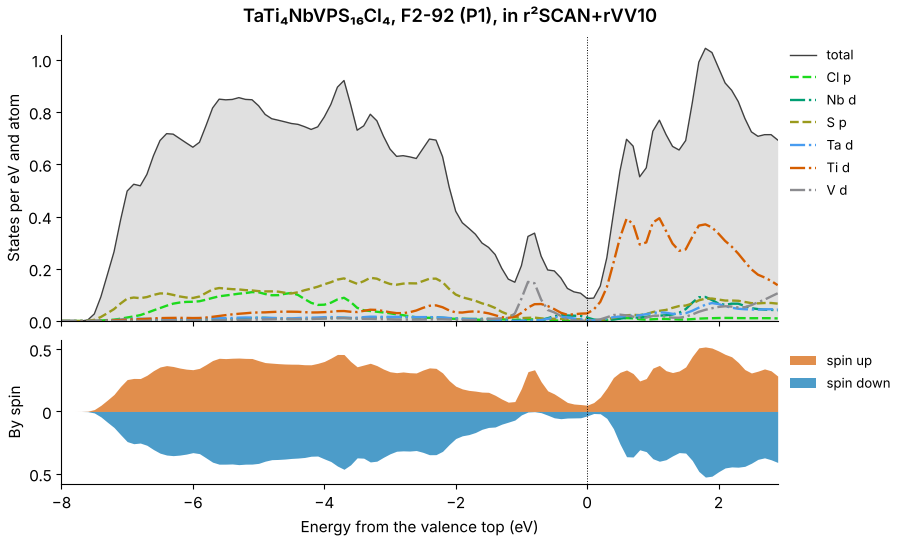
Density of states of F2-92, smeared by 0.1 eV. The gap on the k-mesh is 0.12 eV. The valence top has most weight on Ti d, and the conduction bottom on Ti d. No bands along a path were calculated for this cell of 56 atoms.

F3-1, one ordering of polymorph F3, has 56 atoms in the cell that was calculated.
Its relaxation, from the learned potential's structure, with the volume in Å³/atom, the pressure in GPa, the largest force in eV/Å and the energy in meV/atom above the last step's:
19.604 +0.90 0.167 +1.16
19.998 +0.31 0.175 +0.67
19.937 +0.10 0.047 +0.02
19.922 +0.11 0.023 0.00
Relaxed:
P1; a 10.120, b 11.208, c 11.220, α 75.2, β 70.2, γ 70.8
Ta 0.375 0.867 0.862
Ta 0.372 0.362 0.356
Ti 0.377 0.116 0.607
Ti 0.116 0.897 0.672
Ti 0.631 0.020 0.258
Ti 0.372 0.617 0.111
Ti 0.628 0.265 0.009
Ti 0.112 0.396 0.178
Ti 0.903 0.225 0.215
Ti 0.111 0.679 0.897
Nb 0.638 0.752 0.524
Nb 0.630 0.526 0.749
V 0.899 0.719 0.722
V 0.115 0.166 0.397
P 0.865 0.998 0.431
P 0.868 0.448 0.936
S 0.275 0.107 0.846
S 0.740 0.782 0.277
S 0.377 0.887 0.635
S 0.639 0.993 0.483
S 0.496 0.046 0.787
S 0.519 0.836 0.337
S 0.102 0.895 0.888
S 0.272 0.352 0.597
S 0.725 0.517 0.513
S 0.371 0.136 0.383
S 0.639 0.747 0.746
S 0.494 0.294 0.536
S 0.506 0.583 0.576
S 0.162 0.677 0.678
S 0.910 0.001 0.231
S 0.848 0.191 0.443
S 0.271 0.602 0.349
S 0.729 0.280 0.772
S 0.370 0.389 0.131
S 0.632 0.487 0.983
S 0.492 0.544 0.286
S 0.508 0.339 0.831
S 0.094 0.388 0.391
S 0.905 0.247 0.982
S 0.272 0.855 0.103
S 0.734 0.030 0.024
S 0.371 0.641 0.883
S 0.634 0.245 0.235
S 0.494 0.794 0.042
S 0.511 0.087 0.085
S 0.160 0.178 0.171
S 0.905 0.491 0.734
Cl 0.912 0.716 0.498
Cl 0.096 0.135 0.633
Cl 0.861 0.950 0.706
Cl 0.171 0.930 0.437
Cl 0.094 0.640 0.136
Cl 0.854 0.453 0.207
Cl 0.161 0.443 0.937
Cl 0.856 0.718 0.951
Ta has 8 S at 2.47–2.63 Å; Ti has 6 or 8 S/Cl at 2.32–2.70 Å; Nb has 8 S/Cl at 2.48–2.63 Å; V has 6 S/Cl at 2.40–2.52 Å; P has 3 S at 2.12–2.19 Å; S–S contacts of 2.02–2.05 Å; Ti–Ti contacts of 3.03 Å; Nb–Nb contacts of 3.08 Å.
By those neighbours, no two Ta share an anion; the Ti polyhedra share corners, edges and faces with one another and form sheets; the Nb polyhedra share faces with one another and form isolated groups; no two V share an anion; no two P share an anion. All the bonds between cations and anions together form sheets.

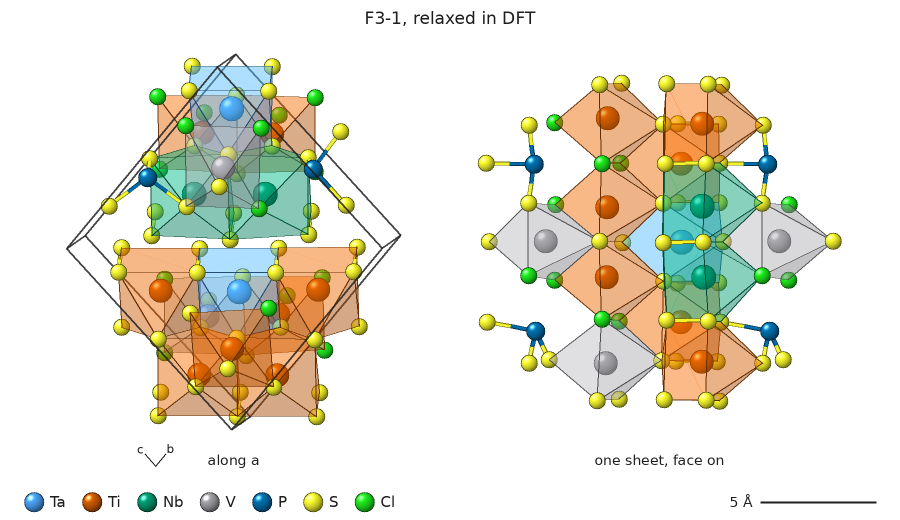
F3-1, relaxed in DFT, seen along a (left) and as one sheet, face on (right), with its conventional cell outlined. Polyhedra are drawn round Ta, Ti, Nb and V.

F3-181, an ordering of polymorph F3, has 56 atoms in the cell that was calculated.
Its relaxation, from the learned potential's structure, with the volume in Å³/atom, the pressure in GPa, the largest force in eV/Å and the energy in meV/atom above the last step's:
19.620 +1.03 2.207 +19.63
20.015 +0.39 1.637 +11.23
19.801 +0.59 1.768 +7.89
19.476 +0.94 0.952 +3.94
19.901 +0.13 0.362 +0.55
19.869 +0.14 0.103 +0.09
19.872 +0.10 0.043 +0.02
19.874 +0.12 0.019 0.00
The relaxation didn't finish. Its last structure:
P1; a 10.112, b 11.195, c 11.216, α 75.1, β 70.3, γ 70.7
Ta 0.636 0.753 0.526
Ta 0.629 0.525 0.755
Ti 0.117 0.897 0.675
Ti 0.375 0.869 0.861
Ti 0.632 0.017 0.255
Ti 0.113 0.178 0.386
Ti 0.372 0.612 0.115
Ti 0.628 0.267 0.008
Ti 0.902 0.223 0.216
Ti 0.114 0.679 0.897
Nb 0.375 0.124 0.597
Nb 0.371 0.353 0.366
V 0.897 0.719 0.722
V 0.114 0.406 0.167
P 0.867 0.995 0.433
P 0.872 0.446 0.938
S 0.275 0.105 0.844
S 0.740 0.779 0.279
S 0.377 0.886 0.636
S 0.637 0.993 0.481
S 0.495 0.046 0.783
S 0.518 0.834 0.338
S 0.097 0.896 0.889
S 0.274 0.359 0.604
S 0.723 0.518 0.518
S 0.372 0.131 0.375
S 0.638 0.747 0.745
S 0.494 0.301 0.541
S 0.503 0.586 0.583
S 0.162 0.680 0.677
S 0.912 0.999 0.233
S 0.849 0.188 0.446
S 0.269 0.600 0.349
S 0.728 0.280 0.772
S 0.370 0.391 0.131
S 0.633 0.487 0.986
S 0.490 0.542 0.290
S 0.506 0.340 0.833
S 0.089 0.387 0.393
S 0.905 0.245 0.982
S 0.272 0.851 0.099
S 0.736 0.029 0.022
S 0.372 0.643 0.886
S 0.635 0.241 0.237
S 0.493 0.790 0.039
S 0.513 0.086 0.081
S 0.159 0.180 0.167
S 0.903 0.491 0.736
Cl 0.909 0.716 0.497
Cl 0.099 0.140 0.631
Cl 0.861 0.952 0.707
Cl 0.165 0.937 0.436
Cl 0.092 0.639 0.138
Cl 0.848 0.448 0.210
Cl 0.164 0.444 0.930
Cl 0.858 0.715 0.952
Ta has 8 S/Cl at 2.46–2.62 Å; Ti has 6 or 8 S/Cl at 2.29–2.69 Å; Nb has 8 S/Cl at 2.47–2.68 Å; V has 6 S/Cl at 2.42–2.51 Å; P has 3 S at 2.11–2.20 Å; Ti–Ti contacts of 3.00 Å; S–S contacts of 2.02–2.05 Å.
By those neighbours, the Ta polyhedra share faces with one another and form isolated groups; the Ti polyhedra share corners, edges and faces with one another and form sheets; the Nb polyhedra share faces with one another and form isolated groups; no two V share an anion; no two P share an anion. All the bonds between cations and anions together form sheets.

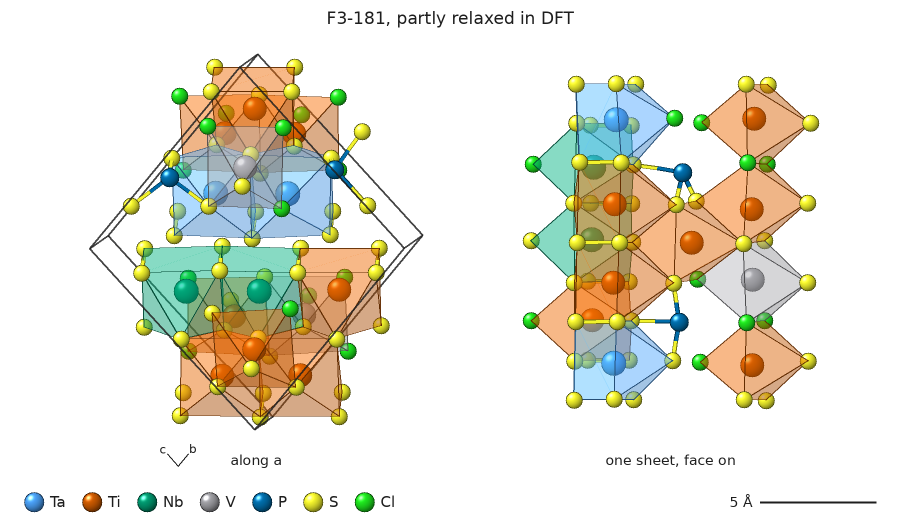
F3-181, partly relaxed in DFT, seen along a (left) and as one sheet, face on (right), with its conventional cell outlined. Polyhedra are drawn round Ta, Ti, Nb and V.

Volume 19.87 Å³/atom. Energy +6.6 meV/atom above DFT's lowest, where the learned potential had +8.8 above its own lowest of these.
On the final k-mesh, 3×3×3, the largest force is 0.154 eV/Å.
The gap is 0.45 eV, and the smallest direct one 0.47 eV.
The valence top lies at k = (-0.333, -0.333, 0.333) in the calculated cell's axes in the up spin, and is, by the weights at the k-mesh's own edge, 48% Ta d, 15% Ti d, 13% Nb d, 12% S p and 8% V d. Its inverse masses along x, y and z are 0.10, 0.67 and 1.13 per electron mass.
The conduction bottom lies at k = (0.333, 0.000, 0.333) in the calculated cell's axes in the up spin, and is, by the weights at the k-mesh's own edge, 82% Ti d, 4% S p, 4% V d and 3% Ta d. Its inverse masses along x, y and z are 0.07, 0.40 and 0.51 per electron mass.
The net moment's size is 8.00 μB for the 56 atoms, with Ti 0.02 to 0.58 and V 2.05 to 2.13 in the atoms' spheres.
The relaxation and the bands in r²SCAN+rVV10 took 39324 s on 16 CPU cores (AMD EPYC), not counting earlier runs of it.
The density of states per eV and atom, smeared by 0.1 eV, against the energy in eV from the valence top. An orbital's share counts only what lies in the atoms' spheres. Energies with no states are left out. Columns: total, Nb d, Ta d, Ti d, S p, Cl p, V d, up, down.
-7.2: 0.12 0.00 0.00 0.00 0.02 0.00 0.00 0.06 0.05
-7.0: 0.33 0.00 0.00 0.00 0.05 0.01 0.00 0.17 0.16
-6.8: 0.43 0.00 0.01 0.01 0.07 0.01 0.00 0.22 0.21
-6.6: 0.58 0.01 0.01 0.01 0.10 0.02 0.00 0.30 0.29
-6.4: 0.62 0.01 0.01 0.01 0.10 0.04 0.00 0.32 0.30
-6.2: 0.68 0.00 0.01 0.01 0.10 0.05 0.00 0.35 0.33
-6.0: 0.65 0.00 0.01 0.01 0.09 0.06 0.00 0.33 0.33
-5.8: 0.65 0.01 0.01 0.01 0.09 0.07 0.00 0.33 0.32
-5.6: 0.73 0.01 0.01 0.01 0.11 0.08 0.00 0.37 0.36
-5.4: 0.83 0.01 0.01 0.02 0.12 0.09 0.00 0.42 0.41
-5.2: 0.84 0.01 0.01 0.02 0.12 0.10 0.00 0.42 0.42
-5.0: 0.82 0.01 0.01 0.03 0.12 0.10 0.01 0.41 0.41
-4.8: 0.79 0.01 0.01 0.03 0.11 0.11 0.01 0.39 0.39
-4.6: 0.84 0.01 0.01 0.04 0.12 0.11 0.01 0.42 0.42
-4.4: 0.74 0.01 0.01 0.03 0.10 0.10 0.01 0.37 0.36
-4.2: 0.79 0.01 0.01 0.04 0.11 0.11 0.01 0.41 0.39
-4.0: 0.76 0.01 0.01 0.04 0.12 0.08 0.01 0.38 0.38
-3.8: 0.77 0.01 0.01 0.04 0.14 0.07 0.01 0.40 0.37
-3.6: 0.87 0.01 0.01 0.04 0.16 0.07 0.01 0.44 0.43
-3.4: 0.81 0.01 0.01 0.04 0.15 0.06 0.01 0.39 0.42
-3.2: 0.79 0.01 0.01 0.04 0.16 0.05 0.01 0.39 0.40
-3.0: 0.75 0.01 0.01 0.04 0.16 0.04 0.01 0.37 0.39
-2.8: 0.72 0.01 0.02 0.04 0.15 0.04 0.01 0.35 0.37
-2.6: 0.67 0.01 0.01 0.04 0.15 0.02 0.01 0.34 0.34
-2.4: 0.63 0.01 0.01 0.04 0.14 0.02 0.01 0.30 0.33
-2.2: 0.56 0.01 0.01 0.05 0.13 0.01 0.01 0.28 0.28
-2.0: 0.62 0.01 0.01 0.06 0.14 0.01 0.01 0.31 0.30
-1.8: 0.50 0.01 0.01 0.04 0.12 0.01 0.00 0.24 0.26
-1.6: 0.40 0.01 0.01 0.04 0.09 0.01 0.00 0.20 0.20
-1.4: 0.33 0.01 0.01 0.04 0.07 0.01 0.00 0.16 0.17
-1.2: 0.23 0.00 0.01 0.02 0.05 0.01 0.01 0.11 0.11
-1.0: 0.14 0.00 0.00 0.01 0.02 0.01 0.01 0.07 0.08
-0.8: 0.20 0.00 0.00 0.03 0.01 0.01 0.09 0.18 0.02
-0.6: 0.30 0.01 0.00 0.05 0.01 0.01 0.14 0.29 0.01
-0.4: 0.27 0.03 0.01 0.06 0.01 0.00 0.05 0.21 0.06
-0.2: 0.20 0.02 0.03 0.04 0.01 0.00 0.02 0.14 0.06
0.0: 0.12 0.01 0.03 0.01 0.01 0.00 0.01 0.07 0.05
0.2: 0.01 0.00 0.00 0.00 0.00 0.00 0.00 0.01 0.00
0.4: 0.10 0.00 0.00 0.06 0.00 0.00 0.00 0.08 0.02
0.6: 0.44 0.01 0.01 0.24 0.02 0.01 0.02 0.28 0.16
0.8: 0.63 0.01 0.01 0.36 0.02 0.01 0.02 0.32 0.31
1.0: 0.59 0.01 0.01 0.34 0.02 0.01 0.01 0.27 0.31
1.2: 0.68 0.02 0.01 0.38 0.03 0.01 0.01 0.32 0.36
1.4: 0.78 0.04 0.01 0.37 0.05 0.01 0.02 0.38 0.40
1.6: 0.70 0.06 0.02 0.26 0.06 0.01 0.02 0.34 0.35
1.8: 0.85 0.07 0.03 0.33 0.07 0.01 0.02 0.44 0.41
2.0: 0.93 0.10 0.03 0.33 0.08 0.01 0.03 0.48 0.45
2.2: 0.95 0.08 0.06 0.32 0.08 0.01 0.05 0.47 0.48
2.4: 0.86 0.05 0.07 0.27 0.08 0.01 0.05 0.43 0.43
2.6: 0.74 0.04 0.08 0.20 0.07 0.01 0.05 0.35 0.39
2.8: 0.75 0.04 0.06 0.19 0.07 0.01 0.08 0.31 0.44
3.0: 0.72 0.04 0.05 0.15 0.07 0.01 0.10 0.30 0.42

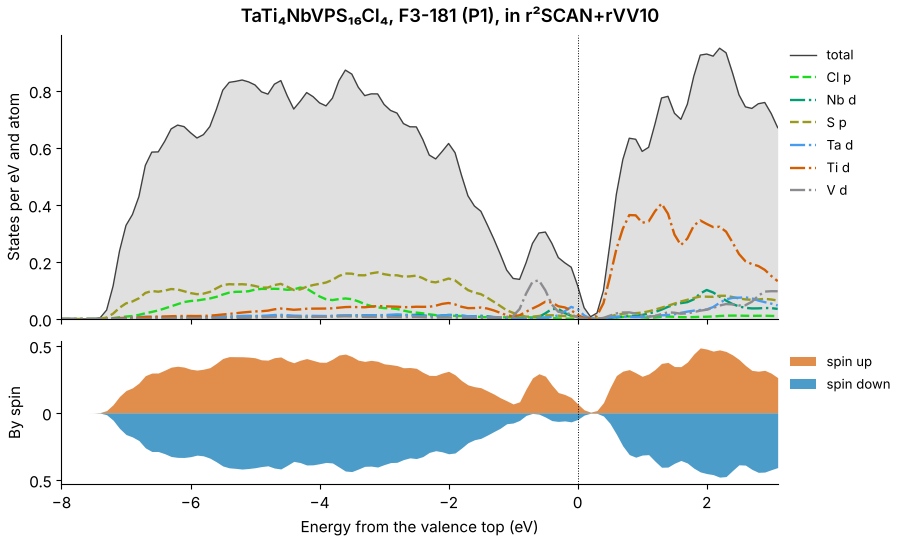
Density of states of F3-181, smeared by 0.1 eV. The gap on the k-mesh is 0.45 eV. The valence top has most weight on Ta d, and the conduction bottom on Ti d. No bands along a path were calculated for this cell of 56 atoms.

F3-28, an ordering of polymorph F3, has 56 atoms in the cell that was calculated.
Its relaxation, from the learned potential's structure, with the volume in Å³/atom, the pressure in GPa, the largest force in eV/Å and the energy in meV/atom above the last step's:
19.561 +0.42 2.885 +43.45
19.954 -0.16 2.859 +43.87
19.561 +0.44 2.889 +43.45
19.954 -0.16 2.865 +43.88
19.585 +0.46 1.789 +16.93
19.677 +0.77 0.419 +1.86
19.893 +0.15 0.441 +0.65
19.893 +0.15 0.439 +0.64
20.285 -0.34 0.427 +1.26
19.886 +0.11 0.294 +0.21
19.895 +0.13 0.072 +0.02
19.893 +0.12 0.034 0.00
The relaxation didn't finish. Its last structure:
P1; a 10.103, b 11.212, c 11.221, α 75.0, β 70.3, γ 70.8
Ta 0.627 0.258 0.021
Ta 0.371 0.366 0.362
Ti 0.377 0.108 0.616
Ti 0.638 0.761 0.512
Ti 0.117 0.896 0.673
Ti 0.107 0.176 0.394
Ti 0.372 0.624 0.104
Ti 0.107 0.402 0.176
Ti 0.630 0.512 0.759
Ti 0.113 0.679 0.894
Nb 0.377 0.862 0.857
Nb 0.631 0.030 0.252
V 0.898 0.714 0.718
V 0.897 0.230 0.213
P 0.867 0.993 0.433
P 0.870 0.442 0.938
S 0.279 0.105 0.849
S 0.739 0.784 0.274
S 0.377 0.889 0.627
S 0.640 0.990 0.485
S 0.499 0.043 0.787
S 0.519 0.837 0.333
S 0.098 0.894 0.889
S 0.270 0.350 0.601
S 0.730 0.528 0.522
S 0.370 0.141 0.384
S 0.639 0.739 0.736
S 0.494 0.293 0.540
S 0.508 0.589 0.585
S 0.163 0.677 0.675
S 0.906 0.006 0.231
S 0.848 0.189 0.445
S 0.269 0.605 0.347
S 0.727 0.277 0.775
S 0.368 0.390 0.137
S 0.632 0.490 0.980
S 0.491 0.547 0.285
S 0.505 0.335 0.837
S 0.095 0.391 0.393
S 0.901 0.240 0.986
S 0.278 0.856 0.100
S 0.726 0.023 0.015
S 0.372 0.634 0.885
S 0.634 0.254 0.240
S 0.498 0.793 0.038
S 0.505 0.083 0.080
S 0.159 0.184 0.173
S 0.906 0.485 0.738
Cl 0.916 0.717 0.493
Cl 0.095 0.135 0.636
Cl 0.861 0.946 0.705
Cl 0.167 0.939 0.433
Cl 0.093 0.643 0.135
Cl 0.852 0.458 0.214
Cl 0.161 0.442 0.939
Cl 0.858 0.712 0.947
Ta has 8 S at 2.47–2.62 Å; Ti has 6 or 8 S/Cl at 2.33–2.71 Å; Nb has 8 S at 2.49–2.64 Å; V has 6 S/Cl at 2.42–2.51 Å; P has 3 S at 2.10–2.19 Å; Ti–Ti contacts of 2.99–3.03 Å; S–S contacts of 2.03–2.05 Å.
By those neighbours, the Ta polyhedra share edges with one another and form isolated groups; the Ti polyhedra share corners, edges and faces with one another and form chains; no two Nb share an anion; no two V share an anion; no two P share an anion. All the bonds between cations and anions together form sheets.

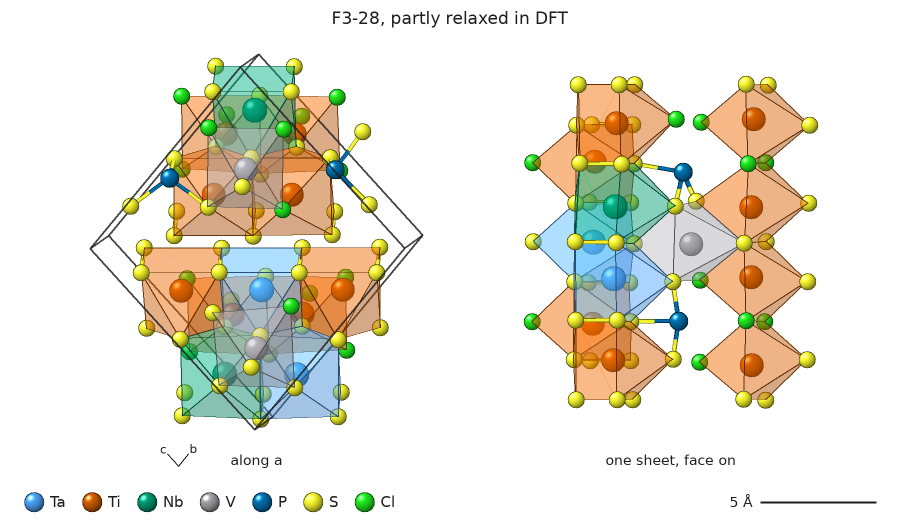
F3-28, partly relaxed in DFT, seen along a (left) and as one sheet, face on (right), with its conventional cell outlined. Polyhedra are drawn round Ta, Ti, Nb and V.

Volume 19.89 Å³/atom. Energy +3.5 meV/atom above DFT's lowest, where the learned potential had +5.0 above its own lowest of these.
On the final k-mesh, 3×3×3, the largest force is 0.094 eV/Å.
The gap is 0.32 eV, and the smallest direct one 0.35 eV.
The valence top lies at k = (0.000, -0.333, 0.333) in the calculated cell's axes in the down spin, and is, by the weights at the k-mesh's own edge, 39% Ti d, 34% Nb d, 12% S p and 11% Ta d. Its inverse masses along x, y and z are 0.10, 1.05 and 1.46 per electron mass.
The conduction bottom lies at k = (0.333, 0.000, 0.333) in the calculated cell's axes in the up spin, and is, by the weights at the k-mesh's own edge, 78% Ti d, 8% Ta d, 6% S p and 5% V d. Its inverse masses along x, y and z are 0.10, 0.33 and 0.67 per electron mass.
The net moment's size is 8.00 μB for the 56 atoms, with Ti -0.02 to 0.60 and V 1.99 to 2.10 in the atoms' spheres.
The relaxation and the bands in r²SCAN+rVV10 took 25052 s on 16 CPU cores (AMD EPYC), not counting earlier runs of it.
The density of states per eV and atom, smeared by 0.1 eV, against the energy in eV from the valence top. An orbital's share counts only what lies in the atoms' spheres. Energies with no states are left out. Columns: total, Ti d, S p, Cl p, Nb d, V d, Ta d, up, down.
-7.4: 0.02 0.00 0.00 0.00 0.00 0.00 0.00 0.01 0.01
-7.2: 0.20 0.00 0.03 0.00 0.00 0.00 0.00 0.11 0.10
-7.0: 0.40 0.00 0.07 0.01 0.00 0.00 0.01 0.20 0.19
-6.8: 0.55 0.01 0.09 0.02 0.00 0.00 0.01 0.28 0.26
-6.6: 0.63 0.01 0.11 0.03 0.00 0.00 0.01 0.32 0.31
-6.4: 0.70 0.01 0.11 0.05 0.00 0.00 0.01 0.36 0.34
-6.2: 0.65 0.01 0.09 0.06 0.00 0.00 0.01 0.32 0.33
-6.0: 0.63 0.01 0.09 0.06 0.00 0.00 0.01 0.32 0.31
-5.8: 0.72 0.01 0.10 0.08 0.01 0.00 0.01 0.36 0.36
-5.6: 0.83 0.02 0.12 0.09 0.01 0.00 0.01 0.42 0.41
-5.4: 0.83 0.02 0.12 0.10 0.01 0.00 0.01 0.41 0.42
-5.2: 0.84 0.03 0.12 0.10 0.01 0.00 0.01 0.42 0.42
-5.0: 0.80 0.03 0.12 0.10 0.01 0.01 0.01 0.40 0.40
-4.8: 0.73 0.03 0.11 0.09 0.01 0.00 0.01 0.37 0.37
-4.6: 0.73 0.03 0.10 0.10 0.01 0.01 0.01 0.38 0.36
-4.4: 0.84 0.04 0.12 0.12 0.01 0.01 0.01 0.42 0.42
-4.2: 0.80 0.04 0.12 0.10 0.01 0.01 0.01 0.40 0.40
-4.0: 0.74 0.04 0.13 0.07 0.01 0.01 0.01 0.38 0.36
-3.8: 0.88 0.04 0.16 0.08 0.01 0.01 0.01 0.45 0.43
-3.6: 0.86 0.04 0.16 0.08 0.01 0.01 0.01 0.43 0.44
-3.4: 0.81 0.04 0.16 0.05 0.01 0.01 0.01 0.39 0.41
-3.2: 0.81 0.04 0.17 0.04 0.01 0.01 0.02 0.40 0.41
-3.0: 0.74 0.04 0.16 0.04 0.01 0.01 0.02 0.35 0.39
-2.8: 0.66 0.04 0.14 0.03 0.01 0.01 0.02 0.32 0.33
-2.6: 0.59 0.03 0.14 0.02 0.01 0.01 0.01 0.29 0.29
-2.4: 0.63 0.05 0.14 0.02 0.01 0.01 0.02 0.31 0.31
-2.2: 0.65 0.06 0.15 0.01 0.01 0.01 0.01 0.32 0.33
-2.0: 0.53 0.05 0.12 0.01 0.01 0.01 0.01 0.26 0.27
-1.8: 0.40 0.03 0.09 0.01 0.01 0.01 0.01 0.19 0.21
-1.6: 0.33 0.04 0.08 0.01 0.01 0.01 0.01 0.17 0.17
-1.4: 0.20 0.02 0.04 0.00 0.01 0.01 0.00 0.12 0.08
-1.2: 0.21 0.01 0.03 0.01 0.00 0.01 0.00 0.08 0.12
-1.0: 0.11 0.01 0.01 0.00 0.00 0.02 0.00 0.06 0.05
-0.8: 0.32 0.06 0.01 0.01 0.00 0.13 0.00 0.31 0.00
-0.6: 0.29 0.07 0.01 0.01 0.01 0.10 0.00 0.28 0.01
-0.4: 0.20 0.04 0.01 0.00 0.02 0.03 0.02 0.14 0.06
-0.2: 0.13 0.02 0.01 0.00 0.02 0.00 0.01 0.07 0.06
0.0: 0.09 0.02 0.01 0.00 0.02 0.00 0.01 0.04 0.05
0.2: 0.06 0.03 0.00 0.00 0.00 0.00 0.00 0.04 0.01
0.4: 0.37 0.20 0.01 0.00 0.01 0.02 0.01 0.26 0.11
0.6: 0.57 0.31 0.02 0.01 0.01 0.03 0.01 0.30 0.27
0.8: 0.60 0.32 0.02 0.01 0.01 0.02 0.02 0.28 0.32
1.0: 0.55 0.29 0.03 0.00 0.01 0.01 0.03 0.26 0.30
1.2: 0.84 0.46 0.04 0.01 0.02 0.01 0.03 0.42 0.43
1.4: 0.73 0.34 0.05 0.01 0.03 0.01 0.02 0.36 0.37
1.6: 0.86 0.37 0.07 0.01 0.06 0.02 0.03 0.45 0.41
1.8: 0.86 0.33 0.07 0.01 0.07 0.02 0.04 0.41 0.45
2.0: 0.83 0.27 0.07 0.01 0.07 0.03 0.05 0.40 0.43
2.2: 0.90 0.24 0.08 0.01 0.07 0.07 0.08 0.46 0.44
2.4: 0.81 0.22 0.07 0.01 0.05 0.07 0.06 0.38 0.43
2.6: 0.74 0.19 0.07 0.01 0.05 0.08 0.05 0.33 0.40
2.8: 0.70 0.15 0.07 0.01 0.05 0.09 0.04 0.29 0.41

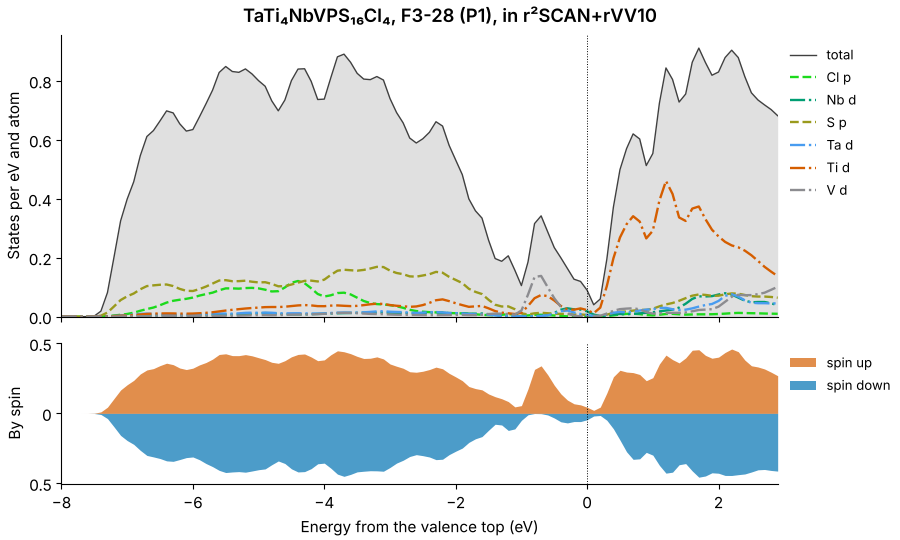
Density of states of F3-28, smeared by 0.1 eV. The gap on the k-mesh is 0.32 eV. The valence top has most weight on Ti d, and the conduction bottom on Ti d. No bands along a path were calculated for this cell of 56 atoms.
